# Inelastic neutron scattering: GdMnSbO5, polymorph S3

The nominal charges in GdMnSbO5 are Gd +3, Mn +2, Sb +5 and O -2.

The phonons here are calculated in the learned interatomic potential that was used for the structure search.

A neutron that creates a phonon loses that phonon's energy, so the scattering at each momentum transfer Q maps the spectrum. For one mode of angular frequency ω and eigenvector e, the strength is |Σ b·exp(−Q·U·Q/2)·(Q·e)/√m|²·(n + 1)·ħ/(2ω). Σ runs over the primitive cell's N atoms, b is the natural element's coherent scattering length in pymatgen's table, U the atom's mean square displacement, m its mass and n the mode's occupation. The dynamical matrix is taken at Q with the atoms' positions in its phases, so e already holds the phase factor through which the atoms interfere. S(Q, E) is the sum of the strengths in an energy bin, averaged over the directions of Q, and divided by N and by the bin's width. Modes under 0.1 THz are left out.

## Polymorph S3

The phonons are the learned potential's, from a supercell of 3424 atoms. In each of 40 shells of Q, 0.25 1/Å thick, 100 vectors were drawn at random. The table gives S(Q, E) in thousandths of fm² per meV and atom, averaged over ranges of Q in 1/Å. Empty rows are skipped. Below the optical modes the scattering comes from few of the vectors, and is the least sure. Warming fills the low modes, but its thermal factor also weakens every one-phonon line, so the warm spectrum can lie under the cold one at high energies.

| Energy (meV) | 20 K, Q 0 to 2 | 20 K, Q 2 to 4 | 20 K, Q 4 to 6 | 20 K, Q 6 to 8 | 20 K, Q 8 to 10 | 300 K, Q 2 to 10 |
| --- | --- | --- | --- | --- | --- | --- |
| 0.0 to 2.4 | 0.0 | 0.3 | 6.4 | 6.8 | 0.7 | 36.7 |
| 2.4 to 4.7 | 0.2 | 1.9 | 6.1 | 10.9 | 9.7 | 40.6 |
| 4.7 to 7.1 | 0.2 | 3.6 | 10.9 | 17.1 | 25.7 | 55.6 |
| 7.1 to 9.5 | 1.4 | 17.3 | 44.4 | 75.3 | 118.2 | 181.7 |
| 9.5 to 11.8 | 0.8 | 11.2 | 27.3 | 52.7 | 77.0 | 99.3 |
| 11.8 to 14.2 | 1.3 | 13.0 | 32.7 | 60.6 | 85.7 | 97.4 |
| 14.2 to 16.6 | 1.3 | 10.7 | 28.2 | 53.4 | 78.5 | 76.3 |
| 16.6 to 18.9 | 1.4 | 11.7 | 32.5 | 59.7 | 84.4 | 76.1 |
| 18.9 to 21.3 | 1.1 | 8.1 | 22.3 | 41.0 | 58.6 | 48.7 |
| 21.3 to 23.6 | 1.1 | 8.2 | 21.7 | 40.6 | 56.2 | 42.6 |
| 23.6 to 26.0 | 0.9 | 8.9 | 22.2 | 40.7 | 59.5 | 41.1 |
| 26.0 to 28.4 | 1.0 | 10.7 | 28.5 | 52.2 | 72.5 | 48.5 |
| 28.4 to 30.7 | 1.0 | 10.3 | 25.7 | 47.9 | 71.6 | 46.3 |
| 30.7 to 33.1 | 0.7 | 7.1 | 18.7 | 34.9 | 48.8 | 32.1 |
| 33.1 to 35.5 | 0.9 | 14.3 | 35.6 | 65.1 | 96.6 | 59.8 |
| 35.5 to 37.8 | 0.6 | 7.7 | 18.1 | 32.1 | 50.0 | 29.5 |
| 37.8 to 40.2 | 0.7 | 12.6 | 32.5 | 57.5 | 87.1 | 50.9 |
| 40.2 to 42.6 | 0.8 | 9.2 | 24.7 | 45.2 | 69.2 | 38.5 |
| 42.6 to 44.9 | 0.9 | 10.1 | 26.0 | 46.7 | 71.8 | 39.3 |
| 44.9 to 47.3 | 1.0 | 10.1 | 25.6 | 47.5 | 72.0 | 38.9 |
| 47.3 to 49.7 | 1.6 | 12.7 | 32.1 | 58.5 | 85.3 | 46.2 |
| 49.7 to 52.0 | 1.2 | 7.8 | 21.0 | 38.3 | 56.8 | 29.6 |
| 52.0 to 54.4 | 1.4 | 8.7 | 23.0 | 43.1 | 61.5 | 32.2 |
| 54.4 to 56.7 | 1.2 | 7.1 | 18.0 | 31.7 | 47.3 | 24.6 |
| 56.7 to 59.1 | 1.2 | 6.1 | 15.8 | 28.9 | 41.2 | 21.6 |
| 59.1 to 61.5 | 1.1 | 6.2 | 15.4 | 26.9 | 41.8 | 21.1 |
| 61.5 to 63.8 | 1.1 | 5.8 | 15.6 | 28.0 | 43.6 | 21.9 |
| 63.8 to 66.2 | 0.8 | 3.9 | 10.0 | 18.8 | 30.2 | 14.7 |
| 66.2 to 68.6 | 0.0 | 0.4 | 1.3 | 2.5 | 3.4 | 1.8 |
| 68.6 to 70.9 | 0.9 | 6.1 | 16.1 | 30.5 | 46.2 | 22.9 |
| 70.9 to 73.3 | 0.5 | 3.1 | 7.8 | 13.2 | 21.2 | 10.5 |
| 73.3 to 75.7 | 0.5 | 3.3 | 8.4 | 14.8 | 23.0 | 11.2 |
| 75.7 to 78.0 | 0.9 | 5.0 | 13.6 | 23.6 | 37.2 | 18.0 |
| 78.0 to 80.4 | 0.5 | 2.9 | 7.4 | 13.6 | 20.6 | 9.9 |
| 80.4 to 82.8 | 1.5 | 7.8 | 20.4 | 35.1 | 57.3 | 26.8 |
| 82.8 to 85.1 | 0.8 | 3.4 | 9.2 | 16.3 | 26.3 | 12.3 |
| 85.1 to 87.5 | 0.6 | 2.6 | 6.9 | 12.4 | 18.5 | 9.0 |
| 87.5 to 89.8 | 0.1 | 0.4 | 1.0 | 2.4 | 3.6 | 1.7 |
| 89.8 to 92.2 | 2.0 | 6.8 | 17.8 | 33.7 | 50.2 | 24.4 |

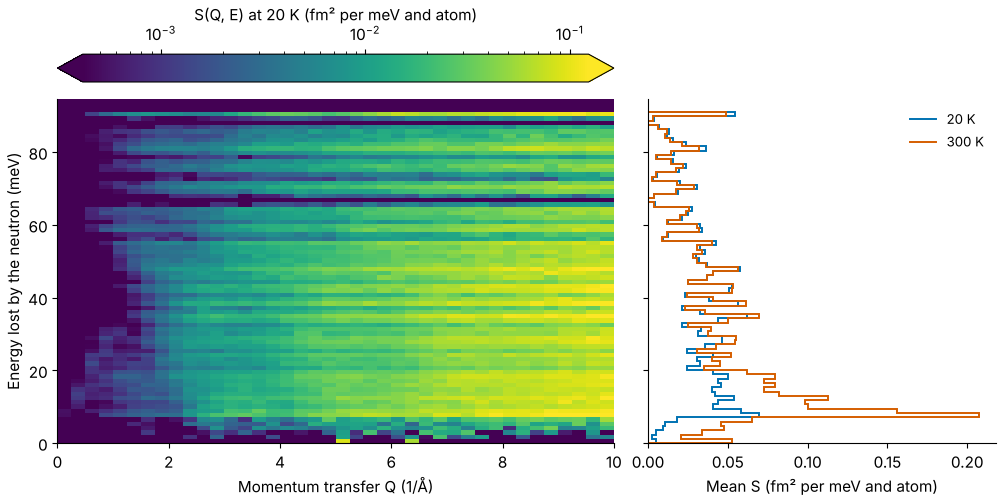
The coherent one-phonon scattering by a powder of S3 at 20 K (left, on a logarithmic scale), and its mean over Q from 2 to 10 1/Å at two temperatures (right). The speckle comes from sampling 100 vectors in each shell of Q.

These are the peaks of the mean spectrum at 20 K. A peak is a bin, 1.18 meV wide, that stands over three combined standard errors above the dip between it and any higher one. The search starts after the first bin that lies wholly above 0.1 THz, and at most the ten highest are listed.

| Energy (meV) | THz | S (fm² per meV and atom) | Standard error of S over ten batches of directions |
| --- | --- | --- | --- |
| 7.7 | 1.86 | 0.0695 | ±0.0012 |
| 12.4 | 3.00 | 0.0540 | ±0.0008 |
| 18.3 | 4.43 | 0.0501 | ±0.0007 |
| 27.8 | 6.72 | 0.0464 | ±0.0005 |
| 34.9 | 8.43 | 0.0618 | ±0.0012 |
| 38.4 | 9.29 | 0.0566 | ±0.0010 |
| 43.1 | 10.43 | 0.0525 | ±0.0008 |
| 47.9 | 11.58 | 0.0573 | ±0.0011 |
| 55.0 | 13.29 | 0.0426 | ±0.0010 |
| 90.4 | 21.87 | 0.0543 | ±0.0004 |

## Limits

The bars cover the sampling alone. Incoherent scattering, absorption, scattering by several phonons and the modes' widths are left out, as is which Q and E an instrument can reach. No separate long-range electric term is added to the phonons, so the splitting of longitudinal from transverse optical modes is missing at Γ and rough near it. Neutrons are strongly absorbed by natural Gd, and that absorption is left out. The potential has no spins, and magnetic scattering is left out. The scattering length of Gd is complex and depends on energy, and one real number is used for it.
